# The melt: density, structure, diffusion, conductivity and viscosity: Ca3Sc2P4O16, polymorph F1

The nominal charges in Ca3Sc2P4O16 are Ca +2, Sc +3, P +5 and O -2.

Classical molecular dynamics of the melt in a learned interatomic potential, with diffusion from mean squared displacements and viscosity from the Green–Kubo relation. A melt has no memory of a polymorph, so this holds for the composition. The box holds 300 atoms for 82 ps, so the melt cannot part into two liquids or lose a gas as a real one might, and diffusion in so small a box is somewhat too slow. The nuclei are classical, and the potential has no explicit electrons.

A box of 300 atoms was melted at 2960 K and drawn out into a cube. Copies were run at 1.05, 1.2 and 1.35 times 2320 K, a working value that was set from the runs on polymorph F1 and is not a melting point. Each settled for 12 ps and was measured for 20 ps at zero pressure, and then ran for 50 ps at its mean volume with a weak thermostat. The time step was 2 fs.

A run is left out if it swelled to over 2.5 times the volume of the crystal at rest, as when something boils off, or if its volume drifted steadily by over 6% from the first three tenths of the measured stretch to the last three. So is any run hotter than one that swelled.

| T (K) | Volume over the crystal's | Drift (%) | Kept |
| --- | --- | --- | --- |
| 2440 | 1.20 ± 0.01 | -2.9 | yes |
| 2780 | 1.22 ± 0.01 | 0.1 | yes |
| 3130 | 1.29 ± 0.02 | 0.2 | yes |

## Density and heat capacity

The enthalpy is measured from the crystal at rest, whose volume is 12.69 Å³ per atom. Errors are from five blocks, and are doubled, since a melt's blocks are correlated. The density is 1.66054 × 23.601/V, where 23.601 is the mean atomic mass.

| T set (K) | T found (K) | Enthalpy (meV/atom) | V (Å³/atom) | Density (g/cm³) |
| --- | --- | --- | --- | --- |
| 2440 | 2450 | 820.8 ± 13.4 | 15.26 ± 0.19 | 2.568 ± 0.032 |
| 2780 | 2717 | 905.8 ± 16.5 | 15.51 ± 0.18 | 2.527 ± 0.030 |
| 3130 | 3100 | 1037.0 ± 17.5 | 16.43 ± 0.26 | 2.385 ± 0.038 |

A melt that is still settling, or boiling, shows a drift. These are successive tenths of each measured stretch, as the enthalpy and V.

| Tenth | 2440 K | 2780 K | 3130 K |
| --- | --- | --- | --- |
| 1 | 815.1, 15.33 | 953.2, 15.90 | 1070.9, 16.61 |
| 2 | 804.6, 15.64 | 916.5, 15.58 | 1027.1, 16.66 |
| 3 | 817.4, 15.70 | 897.2, 15.43 | 1029.1, 16.48 |
| 4 | 796.1, 15.29 | 912.2, 15.31 | 1007.7, 16.27 |
| 5 | 810.2, 15.04 | 877.4, 15.20 | 1013.2, 15.88 |
| 6 | 830.7, 15.14 | 890.1, 15.42 | 1017.9, 16.08 |
| 7 | 821.6, 15.12 | 907.1, 15.29 | 1061.0, 16.47 |
| 8 | 822.8, 15.11 | 895.3, 15.51 | 1060.5, 16.37 |
| 9 | 844.3, 15.05 | 877.3, 15.48 | 1047.8, 16.60 |
| 10 | 845.3, 15.16 | 932.0, 15.98 | 1035.2, 16.90 |

A straight line's slope is Σ (T − T̄) y / Σ (T − T̄)², with the temperatures found, and its error is from the points' errors or their scatter, whichever is larger. With y = ln V the expansion is 24.87/213493 = 116 ± 32 × 10⁻⁶/K, and with y the enthalpy the heat capacity is 71169/213493 = 0.3334 meV/K per atom, or 3.87 ± 0.40 k.

## Structure

g(r) is the density of one element's atoms at a distance r from another's, over their mean density. It was gathered in steps of 0.05 Å, and is printed in steps of 0.1 Å from the first that isn't empty.

At 2440 K:

| r (Å) | O–O | O–P | O–Ca | O–Sc | P–P | P–Ca | P–Sc | Ca–Ca | Ca–Sc | Sc–Sc |
| --- | --- | --- | --- | --- | --- | --- | --- | --- | --- | --- |
| 1.35 | 0 | 0.60 | 0 | 0 | 0 | 0 | 0 | 0 | 0 | 0 |
| 1.45 | 0 | 7.98 | 0 | 0 | 0 | 0 | 0 | 0 | 0 | 0 |
| 1.55 | 0 | 13.87 | 0 | 0 | 0 | 0 | 0 | 0 | 0 | 0 |
| 1.65 | 0 | 6.65 | 0 | 0.05 | 0 | 0 | 0 | 0 | 0 | 0 |
| 1.75 | 0 | 1.61 | 0 | 0.59 | 0 | 0 | 0 | 0 | 0 | 0 |
| 1.85 | 0 | 0.33 | 0.05 | 2.09 | 0 | 0 | 0 | 0 | 0 | 0 |
| 1.95 | 0 | 0.08 | 0.37 | 3.86 | 0 | 0 | 0 | 0 | 0 | 0 |
| 2.05 | 0.02 | 0.02 | 1.09 | 4.33 | 0 | 0 | 0 | 0 | 0 | 0 |
| 2.15 | 0.12 | 0.01 | 2.06 | 3.68 | 0 | 0 | 0 | 0 | 0 | 0 |
| 2.25 | 0.56 | 0.01 | 2.58 | 2.53 | 0 | 0 | 0 | 0 | 0 | 0 |
| 2.35 | 1.42 | 0.01 | 2.52 | 1.72 | 0 | 0.01 | 0.02 | 0 | 0 | 0 |
| 2.45 | 2.29 | 0.01 | 2.20 | 1.25 | 0.01 | 0.02 | 0.11 | 0 | 0 | 0 |
| 2.55 | 2.60 | 0.02 | 1.81 | 0.81 | 0.03 | 0.09 | 0.43 | 0 | 0 | 0 |
| 2.65 | 2.11 | 0.04 | 1.43 | 0.70 | 0.08 | 0.31 | 1.01 | 0.01 | 0 | 0 |
| 2.75 | 1.51 | 0.08 | 1.20 | 0.55 | 0.22 | 0.75 | 2.01 | 0.01 | 0.01 | 0.05 |
| 2.85 | 1.10 | 0.13 | 1.01 | 0.50 | 0.37 | 1.33 | 2.08 | 0.02 | 0.04 | 0.12 |
| 2.95 | 0.99 | 0.19 | 0.88 | 0.42 | 0.52 | 1.82 | 2.38 | 0.02 | 0.07 | 0.36 |
| 3.05 | 0.94 | 0.30 | 0.78 | 0.40 | 0.40 | 2.25 | 2.61 | 0.11 | 0.21 | 0.47 |
| 3.15 | 0.90 | 0.37 | 0.73 | 0.45 | 0.28 | 2.47 | 2.74 | 0.20 | 0.42 | 0.74 |
| 3.25 | 0.91 | 0.51 | 0.71 | 0.53 | 0.19 | 2.58 | 3.05 | 0.37 | 0.57 | 1.17 |
| 3.35 | 0.90 | 0.66 | 0.69 | 0.59 | 0.07 | 2.72 | 3.33 | 0.48 | 0.89 | 1.12 |
| 3.45 | 0.86 | 0.75 | 0.71 | 0.66 | 0.07 | 2.69 | 3.24 | 0.60 | 1.12 | 1.27 |
| 3.55 | 0.83 | 0.83 | 0.73 | 0.79 | 0.11 | 2.56 | 2.53 | 0.90 | 1.31 | 1.30 |
| 3.65 | 0.83 | 0.98 | 0.77 | 0.90 | 0.20 | 2.44 | 1.68 | 1.09 | 1.45 | 1.18 |
| 3.75 | 0.80 | 1.10 | 0.86 | 1.05 | 0.28 | 1.93 | 1.10 | 1.25 | 1.57 | 1.20 |
| 3.85 | 0.80 | 1.22 | 0.89 | 1.12 | 0.41 | 1.59 | 0.71 | 1.34 | 1.57 | 1.07 |
| 3.95 | 0.83 | 1.29 | 0.98 | 1.26 | 0.63 | 1.25 | 0.51 | 1.43 | 1.57 | 0.99 |
| 4.05 | 0.83 | 1.34 | 1.08 | 1.32 | 0.80 | 0.94 | 0.48 | 1.41 | 1.53 | 0.87 |
| 4.15 | 0.84 | 1.33 | 1.15 | 1.37 | 0.97 | 0.77 | 0.36 | 1.46 | 1.60 | 0.79 |
| 4.25 | 0.87 | 1.31 | 1.23 | 1.47 | 1.15 | 0.66 | 0.38 | 1.47 | 1.44 | 0.83 |
| 4.35 | 0.89 | 1.27 | 1.27 | 1.41 | 1.22 | 0.61 | 0.39 | 1.46 | 1.33 | 0.76 |
| 4.45 | 0.91 | 1.21 | 1.25 | 1.29 | 1.33 | 0.59 | 0.39 | 1.25 | 1.21 | 0.75 |
| 4.55 | 0.97 | 1.17 | 1.26 | 1.17 | 1.46 | 0.53 | 0.47 | 1.28 | 1.21 | 0.78 |
| 4.65 | 1.02 | 1.12 | 1.22 | 1.05 | 1.49 | 0.56 | 0.47 | 1.20 | 1.13 | 0.65 |
| 4.75 | 1.06 | 1.05 | 1.13 | 0.96 | 1.61 | 0.51 | 0.52 | 1.10 | 1.17 | 0.97 |
| 4.85 | 1.10 | 1.03 | 1.05 | 0.83 | 1.67 | 0.54 | 0.53 | 1.01 | 1.04 | 0.87 |
| 4.95 | 1.12 | 1.00 | 0.98 | 0.82 | 1.58 | 0.58 | 0.59 | 0.97 | 1.04 | 0.80 |
| 5.05 | 1.14 | 0.98 | 0.91 | 0.79 | 1.65 | 0.55 | 0.64 | 0.94 | 1.02 | 0.93 |
| 5.15 | 1.16 | 0.97 | 0.90 | 0.79 | 1.68 | 0.60 | 0.68 | 0.87 | 1.00 | 0.96 |
| 5.25 | 1.17 | 1.00 | 0.89 | 0.79 | 1.64 | 0.66 | 0.74 | 0.93 | 1.08 | 0.91 |
| 5.35 | 1.14 | 1.02 | 0.87 | 0.77 | 1.56 | 0.72 | 0.75 | 0.82 | 0.99 | 1.02 |
| 5.45 | 1.12 | 1.03 | 0.87 | 0.81 | 1.47 | 0.70 | 0.83 | 0.87 | 1.08 | 1.14 |
| 5.55 | 1.08 | 1.03 | 0.88 | 0.82 | 1.42 | 0.78 | 0.86 | 0.93 | 1.04 | 1.09 |
| 5.65 | 1.06 | 1.06 | 0.88 | 0.84 | 1.29 | 0.82 | 0.89 | 0.93 | 1.11 | 1.13 |
| 5.75 | 1.02 | 1.05 | 0.89 | 0.87 | 1.20 | 0.84 | 0.97 | 0.82 | 1.20 | 1.30 |
| 5.85 | 1.01 | 1.07 | 0.91 | 0.88 | 1.14 | 0.86 | 1.01 | 0.94 | 1.15 | 1.09 |
| 5.95 | 0.98 | 1.07 | 0.91 | 0.89 | 1.02 | 0.91 | 0.97 | 1.06 | 1.22 | 1.17 |

At 2780 K:

| r (Å) | O–O | O–P | O–Ca | O–Sc | P–P | P–Ca | P–Sc | Ca–Ca | Ca–Sc | Sc–Sc |
| --- | --- | --- | --- | --- | --- | --- | --- | --- | --- | --- |
| 1.35 | 0 | 0.65 | 0 | 0 | 0 | 0 | 0 | 0 | 0 | 0 |
| 1.45 | 0 | 8.16 | 0 | 0 | 0 | 0 | 0 | 0 | 0 | 0 |
| 1.55 | 0 | 13.45 | 0 | 0 | 0 | 0 | 0 | 0 | 0 | 0 |
| 1.65 | 0 | 6.73 | 0 | 0.08 | 0 | 0 | 0 | 0 | 0 | 0 |
| 1.75 | 0 | 1.90 | 0.01 | 0.77 | 0 | 0 | 0 | 0 | 0 | 0 |
| 1.85 | 0 | 0.44 | 0.08 | 2.26 | 0 | 0 | 0 | 0 | 0 | 0 |
| 1.95 | 0 | 0.11 | 0.38 | 3.92 | 0 | 0 | 0 | 0 | 0 | 0 |
| 2.05 | 0.02 | 0.03 | 1.25 | 3.96 | 0 | 0 | 0 | 0 | 0 | 0 |
| 2.15 | 0.16 | 0.01 | 1.98 | 3.48 | 0 | 0 | 0 | 0 | 0 | 0 |
| 2.25 | 0.60 | 0.01 | 2.48 | 2.62 | 0 | 0 | 0 | 0 | 0 | 0 |
| 2.35 | 1.44 | 0.01 | 2.36 | 1.76 | 0 | 0 | 0.05 | 0 | 0 | 0 |
| 2.45 | 2.29 | 0.01 | 2.14 | 1.24 | 0.01 | 0.03 | 0.13 | 0 | 0 | 0 |
| 2.55 | 2.53 | 0.03 | 1.85 | 0.91 | 0.02 | 0.15 | 0.50 | 0 | 0 | 0 |
| 2.65 | 2.12 | 0.05 | 1.50 | 0.69 | 0.11 | 0.45 | 1.10 | 0 | 0.01 | 0 |
| 2.75 | 1.56 | 0.08 | 1.19 | 0.59 | 0.24 | 0.84 | 1.77 | 0 | 0.02 | 0.15 |
| 2.85 | 1.16 | 0.15 | 1.02 | 0.48 | 0.43 | 1.32 | 2.03 | 0.03 | 0.03 | 0.20 |
| 2.95 | 0.99 | 0.22 | 0.92 | 0.46 | 0.51 | 1.88 | 2.48 | 0.04 | 0.12 | 0.46 |
| 3.05 | 0.93 | 0.31 | 0.82 | 0.51 | 0.48 | 2.23 | 2.41 | 0.10 | 0.24 | 0.71 |
| 3.15 | 0.90 | 0.42 | 0.75 | 0.51 | 0.34 | 2.38 | 2.62 | 0.18 | 0.38 | 1.18 |
| 3.25 | 0.90 | 0.53 | 0.72 | 0.54 | 0.18 | 2.58 | 3.04 | 0.36 | 0.58 | 1.53 |
| 3.35 | 0.89 | 0.62 | 0.70 | 0.59 | 0.17 | 2.64 | 3.26 | 0.53 | 0.82 | 1.58 |
| 3.45 | 0.86 | 0.77 | 0.71 | 0.73 | 0.11 | 2.74 | 3.01 | 0.74 | 1.02 | 1.74 |
| 3.55 | 0.83 | 0.86 | 0.74 | 0.77 | 0.15 | 2.58 | 2.31 | 0.84 | 1.14 | 1.62 |
| 3.65 | 0.81 | 0.98 | 0.77 | 0.92 | 0.23 | 2.36 | 1.60 | 0.93 | 1.32 | 2.02 |
| 3.75 | 0.82 | 1.10 | 0.85 | 1.04 | 0.30 | 2.02 | 1.16 | 1.24 | 1.33 | 1.48 |
| 3.85 | 0.80 | 1.18 | 0.91 | 1.13 | 0.47 | 1.56 | 0.81 | 1.36 | 1.42 | 1.43 |
| 3.95 | 0.83 | 1.25 | 0.98 | 1.21 | 0.60 | 1.17 | 0.54 | 1.45 | 1.29 | 1.21 |
| 4.05 | 0.82 | 1.29 | 1.07 | 1.36 | 0.79 | 1.02 | 0.48 | 1.51 | 1.45 | 1.06 |
| 4.15 | 0.85 | 1.29 | 1.10 | 1.39 | 0.93 | 0.79 | 0.45 | 1.34 | 1.30 | 1.00 |
| 4.25 | 0.88 | 1.28 | 1.19 | 1.44 | 0.94 | 0.70 | 0.41 | 1.49 | 1.27 | 1.13 |
| 4.35 | 0.89 | 1.24 | 1.24 | 1.35 | 1.25 | 0.64 | 0.38 | 1.45 | 1.24 | 0.89 |
| 4.45 | 0.93 | 1.21 | 1.26 | 1.29 | 1.23 | 0.65 | 0.40 | 1.38 | 1.20 | 1.00 |
| 4.55 | 0.97 | 1.15 | 1.27 | 1.18 | 1.43 | 0.58 | 0.44 | 1.34 | 1.07 | 0.91 |
| 4.65 | 1.01 | 1.08 | 1.19 | 1.08 | 1.46 | 0.58 | 0.48 | 1.20 | 1.05 | 0.97 |
| 4.75 | 1.05 | 1.05 | 1.13 | 1.03 | 1.54 | 0.57 | 0.53 | 1.13 | 1.08 | 0.91 |
| 4.85 | 1.09 | 1.04 | 1.05 | 0.88 | 1.55 | 0.55 | 0.56 | 1.14 | 1.03 | 1.01 |
| 4.95 | 1.12 | 1.01 | 1.00 | 0.84 | 1.56 | 0.57 | 0.62 | 1.04 | 0.98 | 0.93 |
| 5.05 | 1.13 | 0.99 | 0.92 | 0.82 | 1.64 | 0.57 | 0.66 | 1.06 | 0.96 | 0.94 |
| 5.15 | 1.16 | 1.02 | 0.88 | 0.82 | 1.64 | 0.60 | 0.72 | 0.98 | 0.96 | 1.00 |
| 5.25 | 1.15 | 0.99 | 0.88 | 0.79 | 1.46 | 0.69 | 0.79 | 0.94 | 0.95 | 1.07 |
| 5.35 | 1.13 | 1.01 | 0.85 | 0.80 | 1.53 | 0.68 | 0.79 | 0.97 | 0.97 | 1.04 |
| 5.45 | 1.10 | 1.04 | 0.88 | 0.83 | 1.49 | 0.71 | 0.85 | 0.91 | 0.98 | 1.13 |
| 5.55 | 1.07 | 1.03 | 0.87 | 0.83 | 1.44 | 0.74 | 0.91 | 0.94 | 1.06 | 1.14 |
| 5.65 | 1.06 | 1.05 | 0.87 | 0.87 | 1.30 | 0.79 | 0.96 | 0.96 | 1.06 | 1.18 |
| 5.75 | 1.05 | 1.06 | 0.88 | 0.88 | 1.22 | 0.80 | 0.97 | 1.02 | 1.04 | 1.16 |
| 5.85 | 1.01 | 1.08 | 0.90 | 0.90 | 1.20 | 0.88 | 1.00 | 1.03 | 1.11 | 1.20 |
| 5.95 | 1.00 | 1.07 | 0.92 | 0.92 | 1.07 | 0.88 | 1.00 | 1.01 | 1.13 | 1.18 |

At 3130 K:

| r (Å) | O–O | O–P | O–Ca | O–Sc | P–P | P–Ca | P–Sc | Ca–Ca | Ca–Sc | Sc–Sc |
| --- | --- | --- | --- | --- | --- | --- | --- | --- | --- | --- |
| 1.25 | 0 | 0.01 | 0 | 0 | 0 | 0 | 0 | 0 | 0 | 0 |
| 1.35 | 0 | 0.93 | 0 | 0 | 0 | 0 | 0 | 0 | 0 | 0 |
| 1.45 | 0 | 8.39 | 0 | 0 | 0 | 0 | 0 | 0 | 0 | 0 |
| 1.55 | 0 | 13.43 | 0 | 0.01 | 0 | 0 | 0 | 0 | 0 | 0 |
| 1.65 | 0 | 7.17 | 0 | 0.14 | 0 | 0 | 0 | 0 | 0 | 0 |
| 1.75 | 0 | 2.30 | 0 | 0.88 | 0 | 0 | 0 | 0 | 0 | 0 |
| 1.85 | 0 | 0.59 | 0.11 | 2.53 | 0 | 0 | 0 | 0 | 0 | 0 |
| 1.95 | 0 | 0.18 | 0.52 | 3.85 | 0 | 0 | 0 | 0 | 0 | 0 |
| 2.05 | 0.04 | 0.06 | 1.30 | 4.12 | 0 | 0 | 0 | 0 | 0 | 0 |
| 2.15 | 0.20 | 0.02 | 2.06 | 3.42 | 0 | 0 | 0 | 0 | 0 | 0 |
| 2.25 | 0.69 | 0.02 | 2.40 | 2.46 | 0 | 0 | 0.01 | 0 | 0 | 0 |
| 2.35 | 1.49 | 0.02 | 2.41 | 1.81 | 0 | 0.01 | 0.04 | 0 | 0 | 0 |
| 2.45 | 2.24 | 0.02 | 2.12 | 1.26 | 0 | 0.04 | 0.21 | 0 | 0 | 0 |
| 2.55 | 2.51 | 0.03 | 1.79 | 0.92 | 0.02 | 0.16 | 0.67 | 0.01 | 0 | 0.02 |
| 2.65 | 2.13 | 0.06 | 1.44 | 0.73 | 0.10 | 0.46 | 1.24 | 0.01 | 0 | 0.03 |
| 2.75 | 1.58 | 0.09 | 1.20 | 0.59 | 0.23 | 0.98 | 1.92 | 0.01 | 0.05 | 0.07 |
| 2.85 | 1.20 | 0.14 | 1.05 | 0.55 | 0.43 | 1.35 | 2.32 | 0.04 | 0.07 | 0.32 |
| 2.95 | 0.97 | 0.20 | 0.93 | 0.51 | 0.52 | 1.89 | 2.19 | 0.06 | 0.14 | 0.43 |
| 3.05 | 0.90 | 0.30 | 0.86 | 0.52 | 0.51 | 2.26 | 2.42 | 0.12 | 0.33 | 0.76 |
| 3.15 | 0.89 | 0.38 | 0.76 | 0.52 | 0.40 | 2.44 | 2.70 | 0.21 | 0.50 | 0.89 |
| 3.25 | 0.87 | 0.51 | 0.77 | 0.55 | 0.25 | 2.40 | 3.06 | 0.37 | 0.65 | 1.18 |
| 3.35 | 0.86 | 0.59 | 0.74 | 0.65 | 0.19 | 2.49 | 2.94 | 0.48 | 0.92 | 1.45 |
| 3.45 | 0.84 | 0.72 | 0.74 | 0.69 | 0.13 | 2.66 | 2.83 | 0.68 | 1.05 | 1.61 |
| 3.55 | 0.81 | 0.82 | 0.78 | 0.78 | 0.16 | 2.43 | 2.27 | 0.84 | 1.14 | 1.41 |
| 3.65 | 0.82 | 0.91 | 0.78 | 0.91 | 0.23 | 2.24 | 1.64 | 1.04 | 1.32 | 1.46 |
| 3.75 | 0.82 | 1.01 | 0.84 | 1.01 | 0.27 | 1.95 | 1.14 | 1.11 | 1.47 | 1.40 |
| 3.85 | 0.81 | 1.13 | 0.88 | 1.09 | 0.43 | 1.53 | 0.82 | 1.19 | 1.42 | 1.25 |
| 3.95 | 0.81 | 1.23 | 0.98 | 1.22 | 0.49 | 1.31 | 0.60 | 1.29 | 1.50 | 1.15 |
| 4.05 | 0.83 | 1.25 | 1.06 | 1.26 | 0.73 | 1.03 | 0.48 | 1.37 | 1.53 | 0.93 |
| 4.15 | 0.85 | 1.26 | 1.11 | 1.36 | 0.75 | 0.85 | 0.48 | 1.42 | 1.45 | 0.92 |
| 4.25 | 0.87 | 1.26 | 1.18 | 1.37 | 0.95 | 0.76 | 0.42 | 1.43 | 1.25 | 0.84 |
| 4.35 | 0.91 | 1.23 | 1.22 | 1.37 | 1.12 | 0.67 | 0.41 | 1.36 | 1.32 | 0.72 |
| 4.45 | 0.92 | 1.19 | 1.27 | 1.26 | 1.21 | 0.63 | 0.50 | 1.26 | 1.11 | 0.88 |
| 4.55 | 0.97 | 1.15 | 1.25 | 1.18 | 1.33 | 0.61 | 0.47 | 1.28 | 1.13 | 0.90 |
| 4.65 | 1.01 | 1.10 | 1.17 | 1.08 | 1.38 | 0.59 | 0.52 | 1.13 | 1.12 | 0.76 |
| 4.75 | 1.04 | 1.08 | 1.12 | 0.98 | 1.44 | 0.58 | 0.55 | 1.15 | 1.10 | 0.74 |
| 4.85 | 1.09 | 1.05 | 1.08 | 0.89 | 1.56 | 0.55 | 0.58 | 1.16 | 1.00 | 0.95 |
| 4.95 | 1.09 | 1.04 | 1.00 | 0.82 | 1.54 | 0.58 | 0.62 | 1.03 | 1.00 | 0.92 |
| 5.05 | 1.13 | 1.02 | 0.93 | 0.79 | 1.63 | 0.64 | 0.63 | 0.95 | 0.93 | 0.80 |
| 5.15 | 1.11 | 1.02 | 0.90 | 0.84 | 1.59 | 0.65 | 0.72 | 0.98 | 0.97 | 0.94 |
| 5.25 | 1.15 | 1.03 | 0.92 | 0.80 | 1.57 | 0.64 | 0.79 | 0.97 | 0.98 | 0.97 |
| 5.35 | 1.12 | 1.00 | 0.90 | 0.85 | 1.48 | 0.70 | 0.83 | 0.99 | 1.05 | 1.12 |
| 5.45 | 1.11 | 1.03 | 0.87 | 0.83 | 1.47 | 0.72 | 0.90 | 1.00 | 0.97 | 1.06 |
| 5.55 | 1.09 | 1.04 | 0.86 | 0.84 | 1.36 | 0.81 | 0.87 | 0.95 | 1.07 | 1.14 |
| 5.65 | 1.06 | 1.03 | 0.87 | 0.87 | 1.38 | 0.80 | 0.98 | 0.97 | 1.07 | 1.10 |
| 5.75 | 1.03 | 1.05 | 0.91 | 0.88 | 1.26 | 0.85 | 1.01 | 0.97 | 1.07 | 1.09 |
| 5.85 | 1.02 | 1.07 | 0.91 | 0.90 | 1.21 | 0.87 | 0.96 | 1.05 | 1.07 | 1.24 |
| 5.95 | 1.01 | 1.07 | 0.89 | 0.93 | 1.21 | 0.93 | 1.01 | 1.05 | 1.18 | 1.18 |

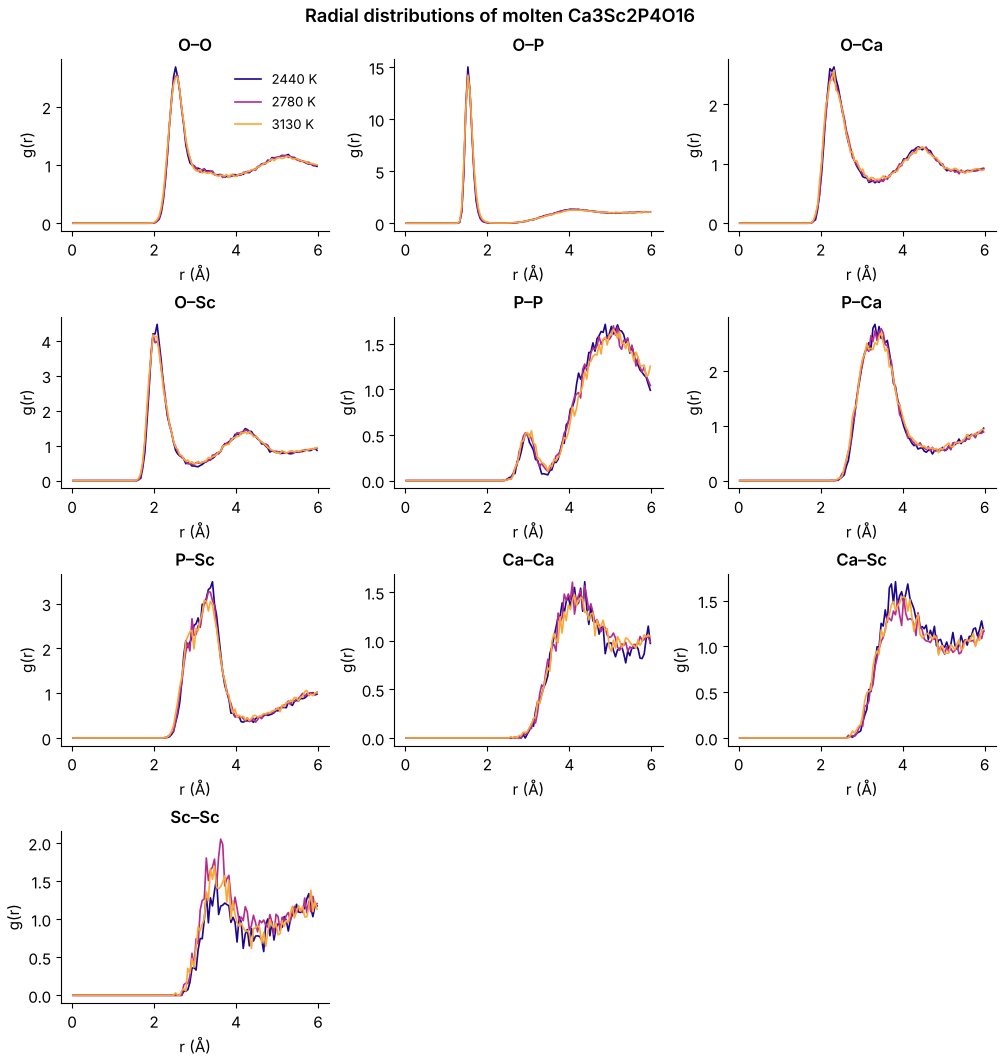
The radial distribution of each pair of elements in molten Ca3Sc2P4O16, at 2440, 2780 and 3130 K.

The number of neighbours is the integral of 4πr²ρ g(r) out to the minimum after the first peak, on the finer steps. A peak under 0.8 doesn't count, and a pair is left out unless g(r), smoothed, then falls to under 1 and under 0.6 of the peak within the range gathered.

| T (K) | Pair | Peak (Å) | Height | Minimum (Å) | Of the second round the first | Of the first round the second |
| --- | --- | --- | --- | --- | --- | --- |
| 2440 | O–O | 2.53 | 2.7 | 3.80 | 8.77 | 8.77 |
| 2780 | O–O | 2.58 | 2.5 | 3.75 | 8.34 | 8.34 |
| 3130 | O–O | 2.58 | 2.5 | 3.85 | 8.43 | 8.43 |
| 2440 | O–P | 1.53 | 15.0 | 2.25 | 1.00 | 4.00 |
| 2780 | O–P | 1.53 | 14.3 | 2.30 | 1.00 | 3.99 |
| 3130 | O–P | 1.53 | 14.2 | 2.35 | 1.00 | 3.98 |
| 2440 | O–Ca | 2.33 | 2.6 | 3.35 | 1.27 | 6.76 |
| 2780 | O–Ca | 2.27 | 2.5 | 3.40 | 1.29 | 6.90 |
| 3130 | O–Ca | 2.33 | 2.6 | 3.40 | 1.24 | 6.60 |
| 2440 | O–Sc | 2.08 | 4.5 | 3.05 | 0.74 | 5.94 |
| 2780 | O–Sc | 1.98 | 4.2 | 2.95 | 0.71 | 5.68 |
| 3130 | O–Sc | 1.98 | 4.2 | 3.00 | 0.70 | 5.58 |
| 2440 | P–Ca | 3.33 | 2.8 | 4.75 | 3.93 | 5.24 |
| 2780 | P–Ca | 3.48 | 2.8 | 4.85 | 4.05 | 5.41 |
| 3130 | P–Ca | 3.48 | 2.7 | 4.90 | 3.88 | 5.17 |
| 2440 | P–Sc | 3.43 | 3.5 | 4.25 | 2.17 | 4.33 |
| 2780 | P–Sc | 3.33 | 3.3 | 4.45 | 2.19 | 4.38 |
| 3130 | P–Sc | 3.23 | 3.1 | 4.35 | 2.02 | 4.05 |
| 2440 | Ca–Ca | 4.12 | 1.5 | 5.40 | 4.48 | 4.48 |
| 2440 | Sc–Sc | 3.53 | 1.5 | 4.65 | 1.53 | 1.53 |
| 2780 | Sc–Sc | 3.62 | 2.1 | 4.55 | 1.87 | 1.87 |
| 3130 | Sc–Sc | 3.48 | 1.7 | 4.70 | 1.69 | 1.69 |

## Diffusion

The mean squared displacement of O, in Å²:

| Time (ps) | 2440 K | 2780 K | 3130 K |
| --- | --- | --- | --- |
| 0.1 | 0.77 | 0.87 | 1.03 |
| 0.2 | 1.32 | 1.54 | 1.90 |
| 0.3 | 1.71 | 2.02 | 2.55 |
| 0.4 | 2.02 | 2.42 | 3.11 |
| 0.7 | 2.80 | 3.40 | 4.49 |
| 1.2 | 3.86 | 4.74 | 6.34 |
| 1.9 | 5.15 | 6.27 | 8.42 |
| 3.1 | 7.02 | 8.43 | 11.31 |
| 5.0 | 9.51 | 11.17 | 15.23 |
| 7.5 | 12.28 | 14.20 | 20.39 |
| 10.0 | 14.74 | 17.16 | 25.43 |
| 12.5 | 16.88 | 19.35 | 30.40 |
| 15.0 | 18.78 | 21.43 | 35.15 |
| 17.5 | 20.63 | 23.87 | 39.44 |
| 20.0 | 22.69 | 26.05 | 43.64 |

The mean squared displacement of P, in Å²:

| Time (ps) | 2440 K | 2780 K | 3130 K |
| --- | --- | --- | --- |
| 0.1 | 0.35 | 0.39 | 0.47 |
| 0.2 | 0.64 | 0.74 | 0.94 |
| 0.3 | 0.83 | 0.99 | 1.29 |
| 0.4 | 0.98 | 1.19 | 1.59 |
| 0.7 | 1.33 | 1.66 | 2.35 |
| 1.2 | 1.85 | 2.34 | 3.48 |
| 1.9 | 2.56 | 3.21 | 4.93 |
| 3.1 | 3.73 | 4.64 | 7.30 |
| 5.0 | 5.60 | 6.89 | 10.90 |
| 7.5 | 7.92 | 9.70 | 16.01 |
| 10.0 | 10.25 | 12.46 | 21.07 |
| 12.5 | 12.17 | 14.86 | 25.93 |
| 15.0 | 13.98 | 16.78 | 30.81 |
| 17.5 | 15.83 | 19.43 | 34.94 |
| 20.0 | 17.99 | 21.79 | 39.09 |

The mean squared displacement of Ca, in Å²:

| Time (ps) | 2440 K | 2780 K | 3130 K |
| --- | --- | --- | --- |
| 0.1 | 0.70 | 0.79 | 0.92 |
| 0.2 | 1.26 | 1.46 | 1.80 |
| 0.3 | 1.64 | 1.96 | 2.50 |
| 0.4 | 1.96 | 2.37 | 3.13 |
| 0.7 | 2.80 | 3.45 | 4.80 |
| 1.2 | 4.13 | 5.04 | 7.45 |
| 1.9 | 5.97 | 7.05 | 10.97 |
| 3.1 | 9.11 | 10.57 | 17.15 |
| 5.0 | 14.14 | 16.30 | 27.08 |
| 7.5 | 21.30 | 23.81 | 41.26 |
| 10.0 | 27.89 | 30.93 | 54.34 |
| 12.5 | 34.50 | 38.87 | 66.67 |
| 15.0 | 41.57 | 46.56 | 76.78 |
| 17.5 | 47.59 | 53.21 | 90.40 |
| 20.0 | 55.30 | 58.91 | 102.90 |

The mean squared displacement of Sc, in Å²:

| Time (ps) | 2440 K | 2780 K | 3130 K |
| --- | --- | --- | --- |
| 0.1 | 0.42 | 0.48 | 0.57 |
| 0.2 | 0.75 | 0.88 | 1.09 |
| 0.3 | 0.99 | 1.17 | 1.51 |
| 0.4 | 1.17 | 1.41 | 1.85 |
| 0.7 | 1.61 | 2.06 | 2.74 |
| 1.2 | 2.31 | 3.00 | 4.09 |
| 1.9 | 3.23 | 4.20 | 5.90 |
| 3.1 | 4.72 | 6.39 | 8.79 |
| 5.0 | 7.02 | 9.87 | 13.07 |
| 7.5 | 10.33 | 14.08 | 18.19 |
| 10.0 | 13.54 | 18.36 | 23.16 |
| 12.5 | 16.71 | 22.09 | 27.78 |
| 15.0 | 19.34 | 25.51 | 33.40 |
| 17.5 | 22.24 | 28.35 | 36.74 |
| 20.0 | 25.86 | 31.30 | 43.26 |

D is a sixth of the slope between a tenth and four tenths of the run, with an error from resampling the atoms. The table has it in 10⁻⁵ cm²/s, which is a tenth of an Å²/ps.

| Element | 2440 K | 2780 K | 3130 K |
| --- | --- | --- | --- |
| O | 1.44 ± 0.10 | 1.63 ± 0.08 | 3.17 ± 0.16 |
| P | 1.35 ± 0.17 | 1.63 ± 0.17 | 3.15 ± 0.28 |
| Ca | 4.52 ± 0.59 | 4.82 ± 0.46 | 8.29 ± 0.84 |
| Sc | 2.05 ± 0.32 | 2.38 ± 0.22 | 3.28 ± 0.42 |

## Ionic conductivity

If the ions moved independently with their nominal charges, σ would be Σ N q² D / (V kT), which is 16.02 S/cm when q is in e, D in Å²/ps, V in Å³ and kT in eV. At 2440 K that is 16.02 × (192 × 2² × 0.1435 + 48 × 5² × 0.1350 + 36 × 2² × 0.4518 + 24 × 3² × 0.2050)/(4578 × 0.2103) = 6.35 S/cm. Ions that are bound in a complex move together and carry less. So the second value uses the growth of the squared total dipole, Σ q r, between 1 and 3 ps, in the place of 6 t Σ N q² D. Its error is from five blocks.

| T (K) | Independent (S/cm) | Dipole's growth over 6 t V (e²/Å ps) | Together (S/cm) |
| --- | --- | --- | --- |
| 2440 | 6.35 ± 0.41 | 4.66e-2 ± 1.19e-2 | 3.55 ± 0.90 |
| 2780 | 6.34 ± 0.33 | 4.59e-2 ± 5.62e-3 | 3.07 ± 0.38 |
| 3130 | 9.78 ± 0.47 | 7.38e-2 ± 1.06e-2 | 4.39 ± 0.63 |

## Viscosity

The viscosity is V/kT times the integral of a shear stress's correlation with itself. Five independent shear stresses were followed, each in two halves of the run, and the error is the standard error of those ten. The table has the integral in mPa s against its upper limit.

| Limit (ps) | 2440 K | 2780 K | 3130 K |
| --- | --- | --- | --- |
| 0.2 | 2.60 ± 0.22 | 2.22 ± 0.15 | 1.69 ± 0.11 |
| 0.4 | 3.34 ± 0.33 | 2.94 ± 0.31 | 2.08 ± 0.17 |
| 0.6 | 3.76 ± 0.45 | 3.47 ± 0.48 | 2.16 ± 0.23 |
| 0.8 | 4.20 ± 0.49 | 3.69 ± 0.63 | 2.30 ± 0.25 |
| 1.0 | 4.56 ± 0.54 | 3.82 ± 0.73 | 2.49 ± 0.29 |
| 1.2 | 4.91 ± 0.58 | 4.02 ± 0.78 | 2.58 ± 0.33 |
| 1.4 | 5.02 ± 0.60 | 4.16 ± 0.83 | 2.65 ± 0.33 |
| 1.6 | 5.11 ± 0.62 | 4.34 ± 0.88 | 2.80 ± 0.34 |
| 1.8 | 5.39 ± 0.67 | 4.55 ± 0.92 | 2.97 ± 0.38 |
| 2.0 | 5.47 ± 0.75 | 4.83 ± 0.96 | 2.98 ± 0.40 |
| 2.2 | 5.42 ± 0.82 | 4.94 ± 0.99 | 2.86 ± 0.41 |
| 2.4 | 5.53 ± 0.88 | 5.02 ± 1.04 | 2.72 ± 0.40 |
| 2.6 | 5.57 ± 0.99 | 5.10 ± 1.11 | 2.66 ± 0.45 |
| 2.8 | 5.63 ± 1.04 | 5.09 ± 1.16 | 2.71 ± 0.51 |
| 3.0 | 5.69 ± 1.00 | 5.03 ± 1.24 | 2.72 ± 0.52 |
| 3.2 | 5.44 ± 1.01 | 5.03 ± 1.33 | 2.68 ± 0.50 |
| 3.4 | 5.30 ± 0.99 | 5.10 ± 1.37 | 2.68 ± 0.48 |
| 3.6 | 5.15 ± 1.00 | 5.22 ± 1.42 | 2.68 ± 0.49 |
| 3.8 | 5.01 ± 1.03 | 5.62 ± 1.46 | 2.73 ± 0.53 |
| 4.0 | 5.01 ± 1.03 | 5.78 ± 1.53 | 2.72 ± 0.60 |

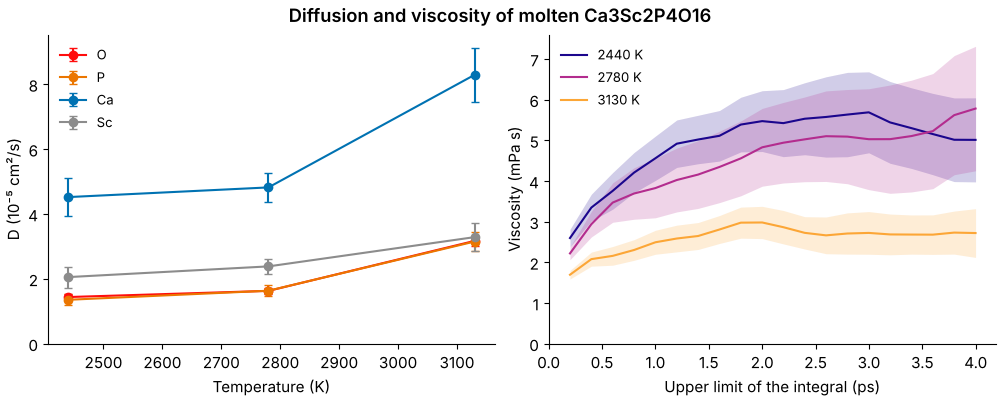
Each element's diffusion coefficient in molten Ca3Sc2P4O16 against temperature (left), and the Green–Kubo integral of its shear stress with its standard error (right). Its noise grows with the limit, so a viscosity is read from the first stretch that rises by under 15%, if there is one, and leaves out any later drift.

Noise grows with the limit, so the value taken is the mean over the first stretch, from 0.6, 1, 1.4 or 2 ps to twice that, in which the integral rises by under 15%. Half that stretch's change is added to its error in quadrature. Failing such a stretch the last is used, and gives only a lower limit if the rise is larger than the error. At 2440 K it is 5.39 ± 0.85 mPa s, from 1.4 to 2.8 ps. At 2780 K it is 5.16 ± 1.33 mPa s, from 2 to 4 ps. At 3130 K it is 2.79 ± 0.40 mPa s, from 1.4 to 2.8 ps.
